# Raman spectra of a single crystal: Au5I4Cl, polymorph F1

The nominal charges in Au5I4Cl are Au +1, I -1 and Cl -1.

## Ordering F1-219 (P1)

It stands for 35% of the polymorph at 300 K. Its modes are its own, so what follows isn't averaged with other orderings.

The modes are from r²SCAN+rVV10, and the response to a field from r²SCAN, in our DFT code.

A single crystal shows a mode's Raman tensor entry by entry. With the laser polarised along i and the analyser along j, a line's area goes as the square of the entry ij, summed over a degenerate mode's partners, times (ν₀ − ν)⁴ (n + 1)/ν, as in a powder. The tensors are those calculated for the Raman spectrum, in the Cartesian axes of the relaxed cell, and are printed in its log.

The largest area is that of the mode at 169 cm⁻¹ (A) in the geometry zz, where the squared entry is 131.6728 Å⁴/amu. With that as 100, at 532 nm and 300 K, the areas are:

| cm⁻¹ | Symmetry | xx | yy | zz | yz | xz | xy |
| --- | --- | --- | --- | --- | --- | --- | --- |
| 16.9 | A | 0.1 | 0.3 | 0.1 | 0.3 | 1.4 | 0.0 |
| 17.2 | A | 0.1 | 0.1 | 0.0 | 0.0 | 0.5 | 0.1 |
| 23.6 | A | 0.8 | 0.0 | 0.3 | 0.0 | 0.0 | 0.1 |
| 25.5 | A | 0.0 | 0.1 | 0.0 | 0.1 | 0.0 | 0.0 |
| 25.8 | A | 0.4 | 0.0 | 0.2 | 0.0 | 0.0 | 0.2 |
| 26.5 | A | 0.1 | 0.6 | 2.3 | 0.2 | 0.0 | 0.0 |
| 26.8 | A | 0.2 | 0.4 | 0.0 | 0.1 | 0.0 | 0.0 |
| 27.7 | A | 0.0 | 0.0 | 0.1 | 0.0 | 0.0 | 0.0 |
| 27.8 | A | 0.4 | 1.2 | 0.2 | 0.0 | 0.0 | 0.6 |
| 28.2 | A | 0.2 | 0.2 | 0.6 | 0.0 | 0.4 | 0.1 |
| 29.0 | A | 0.0 | 0.1 | 0.1 | 0.0 | 0.1 | 0.0 |
| 31.1 | A | 0.0 | 0.0 | 0.1 | 0.0 | 0.0 | 0.0 |
| 31.8 | A | 0.1 | 0.0 | 0.9 | 0.0 | 0.1 | 0.1 |
| 32.0 | A | 0.0 | 0.7 | 0.2 | 0.2 | 0.8 | 0.1 |
| 32.4 | A | 0.2 | 0.2 | 1.3 | 0.4 | 0.5 | 0.0 |
| 32.9 | A | 0.1 | 0.5 | 0.0 | 0.3 | 0.0 | 0.0 |
| 33.6 | A | 0.1 | 0.6 | 2.0 | 4.0 | 1.4 | 0.0 |
| 34.0 | A | 0.8 | 0.3 | 0.0 | 1.0 | 1.7 | 0.0 |
| 34.2 | A | 0.1 | 0.2 | 0.0 | 0.2 | 1.0 | 0.0 |
| 35.0 | A | 0.0 | 0.1 | 0.6 | 2.7 | 0.5 | 0.1 |
| 35.5 | A | 0.0 | 0.4 | 0.9 | 1.4 | 0.1 | 0.0 |
| 36.3 | A | 0.0 | 0.1 | 0.0 | 0.3 | 2.0 | 0.1 |
| 37.1 | A | 0.3 | 0.1 | 6.1 | 4.5 | 9.6 | 0.0 |
| 37.9 | A | 0.0 | 0.0 | 1.3 | 32.3 | 0.2 | 0.0 |
| 38.0 | A | 0.0 | 0.0 | 0.5 | 0.3 | 25.8 | 0.0 |
| 39.8 | A | 0.0 | 0.0 | 0.0 | 0.2 | 2.0 | 0.0 |
| 39.9 | A | 0.2 | 0.1 | 0.0 | 1.2 | 0.9 | 0.0 |
| 40.7 | A | 0.2 | 0.6 | 0.2 | 1.6 | 0.1 | 0.2 |
| 40.8 | A | 0.1 | 0.1 | 0.2 | 1.6 | 0.0 | 0.0 |
| 42.0 | A | 0.3 | 0.0 | 0.1 | 0.1 | 0.1 | 0.0 |
| 42.6 | A | 0.0 | 0.3 | 0.6 | 0.6 | 0.4 | 0.0 |
| 43.6 | A | 0.1 | 0.0 | 0.0 | 0.2 | 0.3 | 0.0 |
| 43.7 | A | 0.1 | 0.1 | 0.0 | 0.0 | 0.1 | 0.0 |
| 44.6 | A | 0.7 | 0.1 | 0.9 | 0.2 | 0.0 | 0.4 |
| 45.8 | A | 0.0 | 0.8 | 0.4 | 0.4 | 0.0 | 0.1 |
| 45.9 | A | 0.0 | 0.0 | 0.4 | 0.1 | 0.1 | 0.0 |
| 46.4 | A | 0.0 | 0.3 | 0.3 | 0.1 | 0.2 | 0.1 |
| 47.4 | A | 0.0 | 0.0 | 0.0 | 1.0 | 0.2 | 0.1 |
| 47.4 | A | 0.0 | 0.1 | 0.0 | 1.0 | 0.7 | 0.0 |
| 48.0 | A | 0.0 | 0.0 | 0.1 | 0.3 | 0.1 | 0.0 |
| 48.4 | A | 0.4 | 0.3 | 0.1 | 0.5 | 0.0 | 0.0 |
| 48.8 | A | 0.3 | 0.1 | 0.1 | 0.2 | 0.2 | 0.1 |
| 49.5 | A | 0.0 | 0.4 | 0.0 | 0.1 | 0.0 | 0.0 |
| 51.1 | A | 0.0 | 0.0 | 0.0 | 0.0 | 0.0 | 0.0 |
| 52.2 | A | 0.0 | 0.0 | 0.0 | 0.0 | 0.1 | 0.0 |
| 53.3 | A | 0.1 | 0.0 | 1.2 | 0.0 | 0.3 | 0.0 |
| 54.6 | A | 0.0 | 0.3 | 0.3 | 0.7 | 0.2 | 0.1 |
| 55.6 | A | 0.4 | 0.1 | 0.1 | 0.0 | 0.3 | 0.1 |
| 56.0 | A | 0.0 | 0.3 | 2.0 | 0.3 | 0.6 | 0.3 |
| 57.7 | A | 0.5 | 0.8 | 0.6 | 0.0 | 0.7 | 0.0 |
| 58.7 | A | 0.0 | 0.0 | 0.0 | 0.3 | 0.1 | 0.0 |
| 60.4 | A | 0.0 | 0.0 | 0.5 | 0.2 | 0.0 | 0.0 |
| 61.2 | A | 0.0 | 0.0 | 0.0 | 0.1 | 0.0 | 0.0 |
| 61.4 | A | 0.0 | 0.0 | 0.4 | 0.2 | 0.0 | 0.0 |
| 62.2 | A | 0.0 | 0.1 | 0.0 | 0.1 | 1.2 | 0.0 |
| 62.4 | A | 0.1 | 0.0 | 0.1 | 0.5 | 0.0 | 0.1 |
| 62.7 | A | 0.1 | 0.0 | 0.2 | 0.2 | 0.0 | 0.0 |
| 64.5 | A | 0.0 | 0.1 | 0.8 | 0.0 | 0.1 | 0.0 |
| 65.2 | A | 0.1 | 0.4 | 0.2 | 0.0 | 0.0 | 0.0 |
| 65.3 | A | 0.2 | 0.3 | 0.1 | 0.1 | 0.0 | 0.0 |
| 65.6 | A | 0.1 | 0.1 | 0.2 | 0.1 | 0.2 | 0.0 |
| 65.8 | A | 0.6 | 0.6 | 0.1 | 0.0 | 0.0 | 0.2 |
| 67.1 | A | 0.0 | 0.1 | 0.1 | 0.0 | 0.1 | 0.0 |
| 67.3 | A | 0.1 | 0.0 | 0.0 | 0.0 | 0.1 | 0.0 |
| 68.4 | A | 2.4 | 0.3 | 1.6 | 0.2 | 0.0 | 1.1 |
| 69.2 | A | 3.4 | 0.7 | 2.7 | 0.1 | 0.1 | 0.2 |
| 73.3 | A | 0.7 | 0.1 | 0.5 | 0.1 | 0.0 | 0.3 |
| 76.8 | A | 0.0 | 0.0 | 0.0 | 0.1 | 0.0 | 0.0 |
| 77.4 | A | 0.1 | 0.2 | 0.0 | 0.9 | 0.3 | 0.0 |
| 77.6 | A | 0.4 | 0.3 | 0.1 | 0.0 | 0.1 | 0.6 |
| 78.1 | A | 0.0 | 0.0 | 0.0 | 0.1 | 0.1 | 0.0 |
| 78.6 | A | 0.0 | 0.0 | 0.1 | 0.2 | 0.3 | 0.0 |
| 80.0 | A | 0.1 | 0.1 | 0.0 | 0.0 | 0.1 | 0.2 |
| 93.9 | A | 0.0 | 0.0 | 0.0 | 0.1 | 0.0 | 0.0 |
| 96.1 | A | 0.0 | 0.0 | 0.1 | 0.0 | 0.0 | 0.0 |
| 97.9 | A | 0.0 | 0.0 | 0.0 | 0.1 | 0.3 | 0.0 |
| 98.0 | A | 0.0 | 0.1 | 0.3 | 0.4 | 0.1 | 0.0 |
| 102.3 | A | 0.1 | 0.2 | 0.0 | 0.5 | 28.5 | 0.0 |
| 102.4 | A | 0.0 | 0.1 | 0.3 | 27.2 | 0.7 | 0.0 |
| 113.8 | A | 0.0 | 0.1 | 0.1 | 6.2 | 0.2 | 0.0 |
| 115.3 | A | 0.0 | 0.0 | 0.0 | 0.2 | 0.8 | 0.0 |
| 115.7 | A | 0.0 | 0.7 | 0.2 | 0.0 | 1.9 | 0.0 |
| 117.8 | A | 0.0 | 0.6 | 2.9 | 0.5 | 0.0 | 0.1 |
| 121.2 | A | 0.8 | 0.9 | 9.5 | 0.9 | 0.2 | 0.0 |
| 125.1 | A | 0.1 | 0.1 | 0.1 | 1.3 | 0.4 | 0.1 |
| 128.3 | A | 0.2 | 1.2 | 5.2 | 0.0 | 0.0 | 0.2 |
| 129.1 | A | 0.1 | 0.3 | 1.6 | 0.1 | 0.1 | 0.1 |
| 138.5 | A | 1.1 | 1.6 | 7.1 | 0.6 | 0.3 | 0.0 |
| 140.8 | A | 6.9 | 4.6 | 30.3 | 0.8 | 0.1 | 0.0 |
| 146.2 | A | 0.0 | 0.0 | 0.1 | 0.0 | 0.0 | 0.0 |
| 146.7 | A | 0.0 | 0.1 | 0.0 | 0.0 | 0.0 | 0.0 |
| 152.0 | A | 0.1 | 0.0 | 0.0 | 0.0 | 0.0 | 0.0 |
| 152.7 | A | 0.0 | 0.0 | 0.0 | 0.0 | 0.0 | 0.0 |
| 157.2 | A | 0.2 | 0.1 | 0.7 | 0.3 | 0.2 | 0.0 |
| 159.6 | A | 7.3 | 5.6 | 32.6 | 0.1 | 0.0 | 0.0 |
| 164.6 | A | 4.0 | 9.9 | 27.7 | 0.0 | 0.2 | 0.1 |
| 168.5 | A | 5.5 | 3.3 | 19.1 | 0.0 | 0.0 | 0.0 |
| 169.1 | A | 23.6 | 23.4 | 100.0 | 0.1 | 0.1 | 0.0 |
| 169.8 | A | 1.1 | 1.7 | 6.7 | 0.0 | 0.0 | 0.0 |
| 179.2 | A | 1.5 | 1.6 | 5.5 | 0.2 | 0.0 | 0.0 |
| 180.5 | A | 0.0 | 0.0 | 0.0 | 0.0 | 0.0 | 0.0 |
| 181.6 | A | 0.4 | 0.8 | 2.0 | 0.1 | 0.0 | 0.0 |
| 184.8 | A | 0.0 | 0.0 | 0.0 | 0.0 | 0.0 | 0.0 |
| 186.7 | A | 0.0 | 0.0 | 0.0 | 0.0 | 0.0 | 0.0 |
| 190.7 | A | 0.0 | 0.2 | 0.1 | 0.1 | 0.0 | 0.0 |
| 193.1 | A | 0.0 | 0.1 | 0.2 | 0.0 | 0.1 | 0.0 |
| 194.5 | A | 0.0 | 0.0 | 0.0 | 0.0 | 0.0 | 0.0 |
| 196.8 | A | 0.0 | 0.0 | 0.0 | 0.0 | 0.0 | 0.0 |
| 200.2 | A | 0.0 | 0.0 | 0.0 | 0.0 | 0.0 | 0.0 |
| 210.0 | A | 0.0 | 0.0 | 0.0 | 0.0 | 0.2 | 0.0 |
| 212.7 | A | 0.0 | 0.0 | 0.1 | 0.4 | 0.1 | 0.0 |
| 214.5 | A | 0.0 | 0.0 | 0.0 | 0.1 | 0.6 | 0.0 |
| 215.7 | A | 0.0 | 0.0 | 0.1 | 0.0 | 0.0 | 0.0 |
| 280.7 | A | 1.1 | 0.6 | 1.4 | 0.0 | 0.0 | 0.0 |
| 281.3 | A | 4.9 | 4.2 | 6.8 | 0.0 | 0.0 | 0.0 |
| 283.3 | A | 0.1 | 1.5 | 1.5 | 0.0 | 0.0 | 0.1 |
| 284.7 | A | 5.7 | 3.0 | 7.2 | 0.0 | 0.0 | 0.0 |

The polar modes' values are for transverse waves, and a geometry that makes a longitudinal or an oblique wave would shift them.

The Raman tensors are static ones, which hold for a laser well below the crystal's electronic transitions. On its k-mesh, r²SCAN+rVV10 gives a gap of 1.68 eV and a smallest direct gap of 1.86 eV. The r²SCAN run for the field gives a gap of 1.71 eV on its own mesh. The laser's 2.33 eV is above every gap calculated here, so the crystal is likely to absorb the light and scatter it resonantly.

These gaps are only a guide to where absorption starts, since semilocal functionals tend to make gaps too small, a k-mesh can miss the band edges, and excitons are left out. The modes' frequencies and symmetries don't depend on the laser, but the strengths are those of scattering far from resonance, and a spectrum measured with this laser may have different ones.

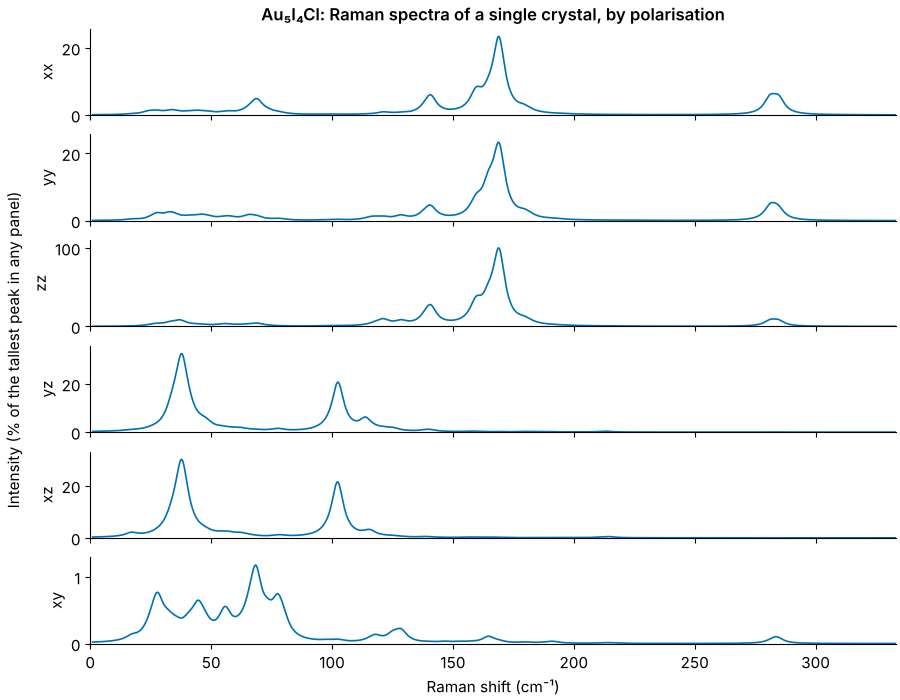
The Raman spectra of a single crystal of ordering F1-219 (P1) at 532 nm and 300 K, with resonance left out. Each panel's two letters are the Cartesian axes along which the incoming and the scattered light are polarised, and each has its own scale. Lines are drawn 6 cm⁻¹ wide.

## Ordering F1-58 (P1)

It stands for 33% of the polymorph at 300 K. Its modes are its own, so what follows isn't averaged with other orderings.

The modes are from r²SCAN+rVV10, and the response to a field from r²SCAN, in our DFT code.

A single crystal shows a mode's Raman tensor entry by entry. With the laser polarised along i and the analyser along j, a line's area goes as the square of the entry ij, summed over a degenerate mode's partners, times (ν₀ − ν)⁴ (n + 1)/ν, as in a powder. The tensors are those calculated for the Raman spectrum, in the Cartesian axes of the relaxed cell, and are printed in its log.

The largest area is that of the mode at 175 cm⁻¹ (A) in the geometry zz, where the squared entry is 100.5713 Å⁴/amu. With that as 100, at 532 nm and 300 K, the areas are:

| cm⁻¹ | Symmetry | xx | yy | zz | yz | xz | xy |
| --- | --- | --- | --- | --- | --- | --- | --- |
| 17.1 | A | 0.0 | 0.0 | 0.0 | 1.5 | 0.1 | 0.0 |
| 17.9 | A | 0.1 | 0.0 | 0.0 | 0.0 | 0.5 | 0.0 |
| 23.0 | A | 0.1 | 3.8 | 0.3 | 0.0 | 0.1 | 0.2 |
| 24.7 | A | 0.6 | 0.3 | 2.2 | 0.0 | 0.1 | 0.3 |
| 25.4 | A | 0.2 | 0.0 | 0.1 | 0.3 | 0.2 | 0.4 |
| 26.1 | A | 0.0 | 0.7 | 1.3 | 0.0 | 0.4 | 0.0 |
| 26.8 | A | 0.0 | 0.1 | 0.1 | 0.9 | 0.0 | 0.0 |
| 27.7 | A | 0.3 | 0.4 | 2.7 | 0.0 | 0.4 | 0.1 |
| 28.4 | A | 0.2 | 0.1 | 2.3 | 0.0 | 0.1 | 0.3 |
| 29.2 | A | 0.2 | 0.3 | 0.0 | 0.0 | 0.0 | 0.3 |
| 29.5 | A | 0.0 | 0.2 | 0.4 | 0.4 | 0.3 | 0.1 |
| 29.9 | A | 0.0 | 3.4 | 5.5 | 0.7 | 0.1 | 0.1 |
| 31.2 | A | 0.5 | 0.0 | 3.1 | 5.3 | 0.3 | 0.2 |
| 32.0 | A | 0.3 | 0.4 | 8.5 | 0.0 | 0.6 | 0.0 |
| 32.1 | A | 0.0 | 0.0 | 1.9 | 0.4 | 0.2 | 0.0 |
| 33.0 | A | 0.4 | 0.0 | 0.1 | 0.5 | 0.5 | 0.1 |
| 33.8 | A | 0.7 | 0.8 | 1.9 | 2.0 | 0.2 | 0.6 |
| 33.9 | A | 0.2 | 0.0 | 1.3 | 0.0 | 0.3 | 0.1 |
| 34.0 | A | 0.2 | 0.0 | 1.0 | 4.9 | 3.0 | 0.0 |
| 34.8 | A | 0.4 | 0.1 | 2.2 | 1.0 | 1.2 | 0.0 |
| 34.9 | A | 0.3 | 1.3 | 0.0 | 11.0 | 0.0 | 0.7 |
| 35.8 | A | 2.1 | 0.8 | 1.6 | 1.0 | 0.6 | 0.7 |
| 37.1 | A | 0.1 | 0.0 | 2.0 | 4.5 | 0.3 | 0.0 |
| 37.8 | A | 0.2 | 0.0 | 0.7 | 18.2 | 0.9 | 0.0 |
| 38.4 | A | 0.3 | 0.5 | 0.1 | 4.3 | 1.9 | 0.1 |
| 39.6 | A | 0.6 | 0.0 | 0.3 | 0.3 | 10.8 | 0.0 |
| 40.0 | A | 0.1 | 0.0 | 0.5 | 2.9 | 38.2 | 0.0 |
| 41.0 | A | 0.1 | 1.3 | 0.0 | 4.4 | 4.5 | 0.2 |
| 41.9 | A | 0.1 | 0.1 | 0.5 | 0.5 | 0.0 | 0.0 |
| 42.8 | A | 0.1 | 0.0 | 0.0 | 0.1 | 0.3 | 0.0 |
| 43.5 | A | 1.0 | 0.2 | 0.3 | 0.4 | 3.6 | 0.1 |
| 44.0 | A | 0.0 | 0.0 | 0.0 | 1.6 | 1.1 | 0.0 |
| 44.1 | A | 0.6 | 0.3 | 0.3 | 0.0 | 0.0 | 0.2 |
| 44.2 | A | 0.1 | 0.0 | 0.0 | 0.2 | 0.0 | 0.0 |
| 45.4 | A | 0.0 | 0.1 | 0.0 | 0.4 | 0.0 | 0.0 |
| 46.0 | A | 0.0 | 0.0 | 0.1 | 0.1 | 0.0 | 0.0 |
| 47.0 | A | 0.0 | 0.0 | 0.2 | 1.1 | 0.0 | 0.0 |
| 47.4 | A | 0.0 | 0.1 | 0.1 | 0.0 | 5.7 | 0.0 |
| 47.8 | A | 0.0 | 0.1 | 0.1 | 0.5 | 0.5 | 0.1 |
| 48.5 | A | 0.1 | 0.3 | 0.1 | 0.6 | 0.3 | 0.3 |
| 49.3 | A | 0.0 | 0.0 | 0.0 | 0.0 | 0.3 | 0.1 |
| 50.3 | A | 0.3 | 0.1 | 0.0 | 2.9 | 0.8 | 0.0 |
| 51.3 | A | 0.1 | 0.1 | 0.0 | 0.2 | 0.4 | 0.0 |
| 52.1 | A | 0.0 | 0.1 | 0.0 | 0.0 | 0.1 | 0.0 |
| 53.0 | A | 0.8 | 0.0 | 0.3 | 0.3 | 0.0 | 0.1 |
| 53.3 | A | 0.1 | 0.1 | 1.0 | 0.0 | 0.0 | 0.3 |
| 54.3 | A | 0.0 | 0.0 | 0.7 | 2.6 | 0.3 | 0.0 |
| 55.9 | A | 0.0 | 0.0 | 1.0 | 0.1 | 1.4 | 0.0 |
| 57.0 | A | 0.0 | 0.0 | 0.1 | 0.0 | 0.0 | 0.0 |
| 58.3 | A | 0.1 | 0.6 | 0.0 | 2.7 | 0.5 | 0.0 |
| 59.5 | A | 0.0 | 0.1 | 0.1 | 0.2 | 0.1 | 0.0 |
| 60.2 | A | 0.0 | 0.0 | 0.1 | 0.2 | 0.5 | 0.0 |
| 61.1 | A | 0.1 | 0.4 | 1.2 | 0.1 | 0.5 | 0.0 |
| 61.5 | A | 0.1 | 0.4 | 0.0 | 0.1 | 0.1 | 0.0 |
| 62.0 | A | 0.5 | 0.0 | 0.0 | 0.0 | 0.0 | 0.0 |
| 62.4 | A | 0.0 | 0.0 | 2.7 | 0.0 | 0.0 | 0.2 |
| 62.5 | A | 0.4 | 0.1 | 0.0 | 0.0 | 0.0 | 0.0 |
| 63.2 | A | 0.4 | 0.0 | 0.4 | 0.5 | 0.0 | 0.4 |
| 63.7 | A | 0.3 | 0.1 | 0.9 | 0.2 | 0.0 | 0.5 |
| 64.3 | A | 0.8 | 0.0 | 1.3 | 0.1 | 0.1 | 0.2 |
| 65.3 | A | 0.0 | 0.1 | 0.0 | 0.1 | 0.0 | 0.1 |
| 66.0 | A | 1.0 | 0.0 | 0.0 | 0.3 | 0.0 | 0.1 |
| 67.2 | A | 0.1 | 0.4 | 0.5 | 0.0 | 0.1 | 0.2 |
| 68.0 | A | 0.0 | 8.8 | 1.8 | 0.0 | 0.8 | 0.7 |
| 68.9 | A | 0.7 | 1.7 | 0.8 | 0.0 | 0.2 | 0.1 |
| 69.1 | A | 0.0 | 3.9 | 2.9 | 0.2 | 2.2 | 1.5 |
| 72.6 | A | 0.1 | 0.0 | 0.0 | 0.0 | 0.0 | 0.0 |
| 73.4 | A | 0.1 | 0.0 | 0.0 | 0.3 | 0.1 | 0.2 |
| 74.1 | A | 0.3 | 0.0 | 0.1 | 0.0 | 0.0 | 0.3 |
| 75.4 | A | 0.1 | 0.2 | 0.0 | 0.2 | 0.0 | 0.2 |
| 79.7 | A | 0.3 | 0.2 | 0.0 | 0.0 | 0.4 | 0.1 |
| 80.1 | A | 0.0 | 0.0 | 0.1 | 0.0 | 0.0 | 0.0 |
| 81.5 | A | 0.4 | 0.3 | 0.0 | 0.0 | 0.1 | 0.4 |
| 92.9 | A | 0.0 | 0.1 | 0.1 | 0.0 | 0.1 | 0.0 |
| 95.9 | A | 0.0 | 0.1 | 0.5 | 0.1 | 0.0 | 0.0 |
| 97.4 | A | 0.0 | 0.0 | 0.0 | 1.2 | 15.0 | 0.0 |
| 97.9 | A | 0.0 | 0.0 | 0.0 | 0.0 | 1.2 | 0.0 |
| 98.4 | A | 0.1 | 0.0 | 0.0 | 3.8 | 19.3 | 0.0 |
| 107.0 | A | 0.0 | 0.0 | 0.0 | 31.6 | 4.4 | 0.0 |
| 109.9 | A | 0.0 | 0.0 | 0.2 | 0.4 | 0.0 | 0.0 |
| 113.7 | A | 0.0 | 0.0 | 0.1 | 0.6 | 2.4 | 0.0 |
| 118.1 | A | 0.8 | 0.2 | 2.3 | 0.9 | 0.0 | 0.0 |
| 119.7 | A | 0.5 | 0.1 | 5.1 | 0.0 | 0.9 | 0.1 |
| 121.1 | A | 0.2 | 0.1 | 1.3 | 1.1 | 0.9 | 0.1 |
| 122.8 | A | 0.4 | 0.2 | 0.3 | 2.1 | 1.8 | 0.1 |
| 129.2 | A | 0.7 | 0.1 | 1.1 | 0.4 | 0.0 | 0.0 |
| 134.8 | A | 2.6 | 3.9 | 16.8 | 0.2 | 0.1 | 0.0 |
| 135.9 | A | 0.0 | 0.0 | 0.0 | 0.0 | 0.5 | 0.0 |
| 143.8 | A | 0.5 | 0.5 | 2.2 | 1.3 | 0.3 | 0.0 |
| 144.5 | A | 9.9 | 7.4 | 43.0 | 0.3 | 0.0 | 0.0 |
| 148.4 | A | 0.0 | 0.0 | 0.4 | 0.2 | 0.1 | 0.0 |
| 149.3 | A | 0.3 | 0.2 | 1.0 | 0.0 | 0.0 | 0.0 |
| 151.8 | A | 0.3 | 0.2 | 0.3 | 0.2 | 0.0 | 0.0 |
| 159.1 | A | 11.2 | 6.8 | 34.3 | 0.0 | 0.2 | 0.2 |
| 161.6 | A | 0.9 | 0.8 | 3.5 | 0.0 | 0.1 | 0.0 |
| 162.9 | A | 13.1 | 16.4 | 70.3 | 0.2 | 0.5 | 0.0 |
| 167.7 | A | 6.0 | 7.4 | 30.0 | 0.1 | 0.1 | 0.0 |
| 171.6 | A | 5.5 | 1.9 | 16.4 | 0.1 | 0.0 | 0.1 |
| 174.7 | A | 20.0 | 25.8 | 100.0 | 0.0 | 0.1 | 0.1 |
| 175.3 | A | 0.0 | 0.2 | 0.3 | 0.0 | 0.0 | 0.0 |
| 176.4 | A | 0.1 | 0.0 | 0.3 | 0.0 | 0.0 | 0.1 |
| 183.0 | A | 0.4 | 0.4 | 1.0 | 0.0 | 0.0 | 0.0 |
| 187.3 | A | 0.1 | 0.2 | 0.7 | 0.1 | 0.3 | 0.0 |
| 188.0 | A | 0.1 | 0.3 | 0.5 | 0.0 | 0.0 | 0.0 |
| 188.5 | A | 0.5 | 0.0 | 1.1 | 0.1 | 0.2 | 0.0 |
| 192.5 | A | 0.0 | 0.1 | 0.1 | 0.0 | 0.0 | 0.0 |
| 195.7 | A | 0.0 | 0.0 | 0.0 | 0.1 | 0.0 | 0.0 |
| 196.4 | A | 0.0 | 0.0 | 0.0 | 0.0 | 0.0 | 0.0 |
| 199.8 | A | 0.0 | 0.0 | 0.2 | 0.0 | 0.0 | 0.0 |
| 211.0 | A | 0.0 | 0.0 | 0.0 | 0.0 | 0.0 | 0.0 |
| 213.1 | A | 0.0 | 0.0 | 0.1 | 0.2 | 0.2 | 0.0 |
| 213.6 | A | 0.0 | 0.0 | 0.0 | 1.5 | 0.3 | 0.0 |
| 217.7 | A | 0.0 | 0.1 | 0.1 | 0.0 | 0.0 | 0.0 |
| 281.0 | A | 6.0 | 4.2 | 7.3 | 0.0 | 0.0 | 0.0 |
| 282.8 | A | 0.4 | 0.8 | 1.4 | 0.0 | 0.0 | 0.0 |
| 283.2 | A | 1.6 | 6.0 | 5.5 | 0.0 | 0.0 | 0.2 |
| 287.6 | A | 4.9 | 11.1 | 14.1 | 0.0 | 0.0 | 0.2 |

The polar modes' values are for transverse waves, and a geometry that makes a longitudinal or an oblique wave would shift them.

The Raman tensors are static ones, which hold for a laser well below the crystal's electronic transitions. On its k-mesh, r²SCAN+rVV10 gives a gap of 1.65 eV and a smallest direct gap of 1.82 eV. The r²SCAN run for the field gives a gap of 1.68 eV on its own mesh. The laser's 2.33 eV is above every gap calculated here, so the crystal is likely to absorb the light and scatter it resonantly.

These gaps are only a guide to where absorption starts, since semilocal functionals tend to make gaps too small, a k-mesh can miss the band edges, and excitons are left out. The modes' frequencies and symmetries don't depend on the laser, but the strengths are those of scattering far from resonance, and a spectrum measured with this laser may have different ones.

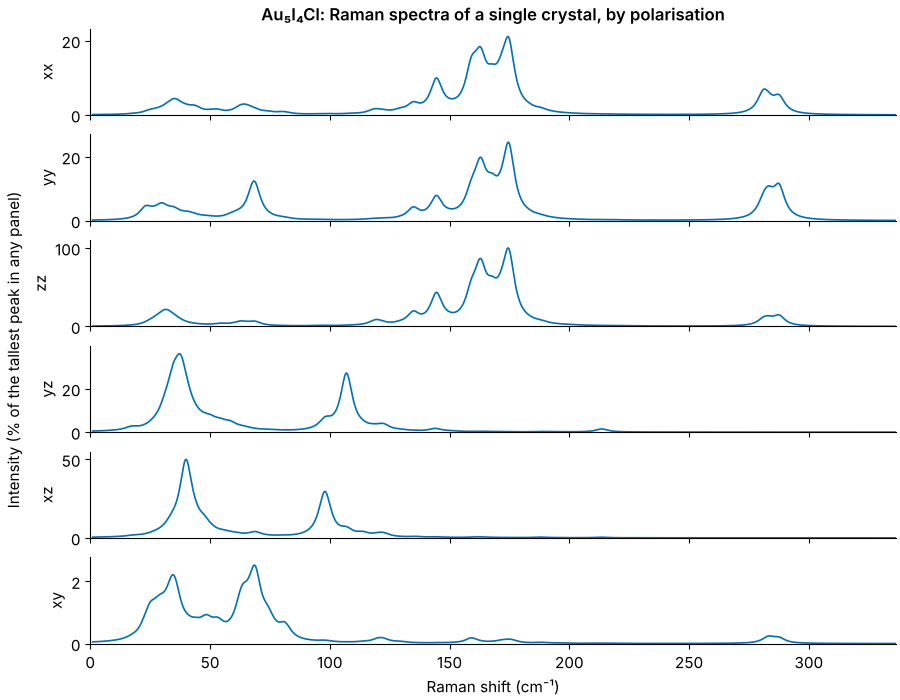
The Raman spectra of a single crystal of ordering F1-58 (P1) at 532 nm and 300 K, with resonance left out. Each panel's two letters are the Cartesian axes along which the incoming and the scattered light are polarised, and each has its own scale. Lines are drawn 6 cm⁻¹ wide.

## Ordering F1-128 (P1)

It stands for 19% of the polymorph at 300 K. Its modes are its own, so what follows isn't averaged with other orderings.

The modes are from r²SCAN+rVV10, and the response to a field from r²SCAN, in our DFT code.

A single crystal shows a mode's Raman tensor entry by entry. With the laser polarised along i and the analyser along j, a line's area goes as the square of the entry ij, summed over a degenerate mode's partners, times (ν₀ − ν)⁴ (n + 1)/ν, as in a powder. The tensors are those calculated for the Raman spectrum, in the Cartesian axes of the relaxed cell, and are printed in its log.

The largest area is that of the mode at 161 cm⁻¹ (A) in the geometry zz, where the squared entry is 101.8567 Å⁴/amu. With that as 100, at 532 nm and 300 K, the areas are:

| cm⁻¹ | Symmetry | xx | yy | zz | yz | xz | xy |
| --- | --- | --- | --- | --- | --- | --- | --- |
| 17.0 | A | 0.1 | 0.0 | 0.1 | 0.2 | 0.2 | 0.1 |
| 17.4 | A | 0.0 | 0.0 | 0.0 | 1.1 | 0.2 | 0.0 |
| 22.3 | A | 3.5 | 0.3 | 0.1 | 0.0 | 0.1 | 0.4 |
| 23.3 | A | 0.0 | 0.6 | 1.2 | 0.0 | 0.0 | 0.3 |
| 26.0 | A | 0.4 | 0.0 | 0.5 | 0.0 | 0.0 | 0.0 |
| 26.3 | A | 0.1 | 0.1 | 0.6 | 0.2 | 0.1 | 0.0 |
| 26.8 | A | 0.3 | 0.8 | 0.2 | 0.6 | 0.0 | 0.2 |
| 27.4 | A | 0.2 | 0.5 | 0.6 | 0.1 | 0.2 | 0.1 |
| 28.2 | A | 0.0 | 0.2 | 2.2 | 0.1 | 0.0 | 0.0 |
| 28.6 | A | 0.0 | 0.2 | 1.6 | 0.0 | 0.1 | 0.3 |
| 29.5 | A | 0.0 | 0.0 | 0.2 | 0.4 | 0.0 | 0.0 |
| 30.5 | A | 0.7 | 0.4 | 1.6 | 0.1 | 0.0 | 0.3 |
| 30.9 | A | 0.4 | 0.0 | 1.8 | 0.0 | 0.5 | 0.0 |
| 32.0 | A | 0.1 | 0.0 | 0.6 | 1.2 | 0.7 | 0.5 |
| 32.6 | A | 1.7 | 0.5 | 0.0 | 1.7 | 0.5 | 0.4 |
| 33.0 | A | 0.5 | 0.1 | 0.0 | 0.0 | 0.4 | 0.1 |
| 33.4 | A | 0.2 | 0.7 | 2.6 | 0.1 | 0.0 | 0.1 |
| 33.6 | A | 0.2 | 0.0 | 1.0 | 0.0 | 0.2 | 0.0 |
| 33.9 | A | 1.4 | 0.0 | 0.2 | 6.8 | 1.0 | 0.1 |
| 34.3 | A | 3.7 | 0.2 | 6.6 | 0.2 | 0.0 | 0.7 |
| 35.7 | A | 0.3 | 0.4 | 0.0 | 0.0 | 1.4 | 0.3 |
| 36.1 | A | 0.1 | 0.6 | 1.7 | 1.1 | 0.8 | 0.3 |
| 36.5 | A | 0.0 | 0.0 | 0.4 | 2.7 | 29.3 | 0.0 |
| 37.6 | A | 0.6 | 0.6 | 0.0 | 2.5 | 3.8 | 0.3 |
| 38.4 | A | 0.2 | 0.0 | 1.2 | 14.2 | 10.5 | 0.0 |
| 38.8 | A | 1.1 | 0.1 | 0.0 | 21.8 | 3.6 | 0.1 |
| 39.0 | A | 0.5 | 0.2 | 0.1 | 4.8 | 0.4 | 0.2 |
| 40.1 | A | 0.0 | 0.4 | 0.2 | 0.2 | 0.2 | 0.0 |
| 41.6 | A | 0.0 | 0.0 | 0.0 | 0.0 | 0.4 | 0.0 |
| 43.6 | A | 0.0 | 0.0 | 0.0 | 0.1 | 0.1 | 0.0 |
| 43.8 | A | 0.2 | 0.0 | 0.0 | 0.0 | 0.7 | 0.0 |
| 44.5 | A | 0.2 | 0.1 | 0.6 | 0.0 | 1.6 | 0.2 |
| 44.6 | A | 1.3 | 0.0 | 0.0 | 0.0 | 0.0 | 0.1 |
| 45.0 | A | 0.2 | 0.0 | 1.2 | 0.5 | 0.0 | 0.0 |
| 45.0 | A | 0.0 | 0.0 | 0.2 | 0.4 | 0.6 | 0.0 |
| 46.3 | A | 0.1 | 0.0 | 0.7 | 2.0 | 0.0 | 0.0 |
| 46.7 | A | 0.0 | 0.0 | 0.2 | 1.1 | 0.5 | 0.0 |
| 47.3 | A | 0.1 | 0.0 | 0.1 | 0.7 | 0.2 | 0.1 |
| 47.9 | A | 0.0 | 0.0 | 0.3 | 0.3 | 0.0 | 0.1 |
| 48.4 | A | 0.0 | 0.0 | 0.0 | 1.6 | 0.2 | 0.0 |
| 48.9 | A | 0.1 | 0.1 | 0.0 | 0.1 | 2.1 | 0.0 |
| 49.1 | A | 0.1 | 0.4 | 0.1 | 0.3 | 0.2 | 0.0 |
| 51.0 | A | 0.0 | 0.0 | 0.1 | 2.0 | 0.7 | 0.0 |
| 51.3 | A | 0.0 | 0.0 | 0.0 | 0.3 | 1.8 | 0.0 |
| 52.8 | A | 0.0 | 0.0 | 0.1 | 0.1 | 0.0 | 0.0 |
| 53.5 | A | 0.0 | 0.1 | 0.0 | 0.0 | 0.0 | 0.2 |
| 54.3 | A | 0.0 | 0.1 | 0.6 | 0.1 | 1.4 | 0.1 |
| 55.8 | A | 0.2 | 0.0 | 0.4 | 1.6 | 0.2 | 0.1 |
| 56.1 | A | 0.0 | 0.0 | 0.3 | 0.5 | 0.1 | 0.1 |
| 58.3 | A | 0.0 | 0.0 | 0.8 | 0.5 | 1.7 | 0.0 |
| 59.1 | A | 0.1 | 0.0 | 0.0 | 0.2 | 0.6 | 0.0 |
| 59.9 | A | 0.0 | 0.0 | 0.0 | 0.1 | 0.1 | 0.0 |
| 60.4 | A | 1.6 | 0.0 | 1.4 | 0.0 | 0.2 | 0.3 |
| 61.5 | A | 0.6 | 0.1 | 0.1 | 0.9 | 0.0 | 0.0 |
| 61.6 | A | 0.0 | 0.2 | 0.3 | 0.0 | 0.5 | 0.0 |
| 62.0 | A | 0.2 | 0.4 | 0.7 | 0.1 | 0.2 | 0.1 |
| 63.1 | A | 0.0 | 0.2 | 0.8 | 0.0 | 0.0 | 0.0 |
| 63.3 | A | 0.1 | 0.1 | 0.4 | 0.2 | 0.0 | 0.0 |
| 64.3 | A | 0.6 | 0.2 | 0.2 | 0.1 | 0.1 | 0.3 |
| 65.0 | A | 0.0 | 0.1 | 0.2 | 0.2 | 0.1 | 0.2 |
| 65.2 | A | 0.0 | 0.0 | 0.0 | 1.9 | 0.0 | 0.0 |
| 66.0 | A | 0.2 | 0.1 | 0.0 | 0.0 | 0.1 | 0.0 |
| 66.1 | A | 0.0 | 1.9 | 0.0 | 0.1 | 0.9 | 0.1 |
| 68.0 | A | 0.0 | 0.1 | 0.0 | 0.0 | 0.1 | 0.0 |
| 68.3 | A | 0.1 | 6.0 | 2.1 | 0.0 | 0.2 | 1.5 |
| 71.6 | A | 2.1 | 1.7 | 1.8 | 0.0 | 0.0 | 0.0 |
| 73.8 | A | 0.3 | 1.2 | 0.3 | 0.0 | 0.0 | 0.5 |
| 76.4 | A | 0.0 | 0.1 | 0.0 | 0.2 | 0.0 | 0.0 |
| 76.6 | A | 0.0 | 0.1 | 0.0 | 0.0 | 0.0 | 0.0 |
| 77.4 | A | 0.3 | 0.3 | 0.0 | 0.0 | 0.0 | 0.5 |
| 77.5 | A | 0.1 | 0.3 | 0.0 | 0.2 | 1.3 | 0.1 |
| 78.3 | A | 0.0 | 0.1 | 0.0 | 0.0 | 0.1 | 0.0 |
| 79.0 | A | 0.0 | 0.0 | 0.0 | 0.0 | 0.0 | 0.0 |
| 92.9 | A | 0.0 | 0.0 | 0.0 | 0.0 | 0.0 | 0.0 |
| 96.3 | A | 0.0 | 0.0 | 0.1 | 0.1 | 0.0 | 0.0 |
| 97.0 | A | 0.1 | 0.0 | 0.0 | 0.0 | 0.0 | 0.0 |
| 98.8 | A | 0.0 | 0.1 | 0.3 | 0.1 | 0.4 | 0.0 |
| 101.5 | A | 0.1 | 0.0 | 0.1 | 5.5 | 31.1 | 0.0 |
| 102.5 | A | 0.0 | 0.0 | 0.0 | 33.3 | 5.8 | 0.0 |
| 112.1 | A | 0.2 | 0.0 | 0.9 | 0.0 | 0.0 | 0.0 |
| 114.4 | A | 0.2 | 0.2 | 0.1 | 0.1 | 0.0 | 0.0 |
| 115.8 | A | 0.3 | 0.2 | 1.5 | 0.3 | 0.1 | 0.0 |
| 118.1 | A | 0.1 | 0.1 | 0.3 | 0.0 | 0.3 | 0.0 |
| 122.1 | A | 0.8 | 0.3 | 5.6 | 0.1 | 0.0 | 0.0 |
| 123.5 | A | 0.2 | 0.6 | 3.5 | 0.2 | 0.1 | 0.0 |
| 129.8 | A | 0.0 | 0.0 | 0.0 | 0.9 | 0.1 | 0.0 |
| 131.5 | A | 0.0 | 0.0 | 0.0 | 0.0 | 1.4 | 0.0 |
| 140.9 | A | 0.4 | 2.1 | 4.1 | 0.2 | 0.3 | 0.0 |
| 141.1 | A | 10.1 | 7.3 | 46.4 | 0.5 | 0.4 | 0.0 |
| 144.1 | A | 0.0 | 0.2 | 0.3 | 0.3 | 0.7 | 0.0 |
| 146.7 | A | 0.0 | 0.0 | 0.1 | 0.0 | 0.0 | 0.0 |
| 151.2 | A | 0.0 | 0.0 | 0.1 | 0.0 | 0.5 | 0.0 |
| 153.1 | A | 0.0 | 0.0 | 0.0 | 0.0 | 0.0 | 0.0 |
| 156.9 | A | 0.8 | 0.1 | 1.0 | 0.3 | 0.1 | 0.1 |
| 160.8 | A | 20.1 | 21.0 | 100.0 | 0.1 | 0.0 | 0.0 |
| 166.6 | A | 0.0 | 0.0 | 0.0 | 0.1 | 0.0 | 0.0 |
| 168.0 | A | 12.3 | 18.1 | 64.5 | 0.1 | 0.0 | 0.1 |
| 168.7 | A | 0.4 | 0.8 | 2.8 | 0.0 | 0.0 | 0.0 |
| 172.4 | A | 9.7 | 6.7 | 35.4 | 0.0 | 0.0 | 0.1 |
| 176.7 | A | 6.5 | 6.2 | 22.1 | 0.1 | 0.0 | 0.0 |
| 178.9 | A | 1.2 | 0.7 | 3.8 | 0.0 | 0.0 | 0.0 |
| 183.3 | A | 0.0 | 0.0 | 0.0 | 0.0 | 0.0 | 0.0 |
| 184.3 | A | 0.0 | 0.0 | 0.1 | 0.0 | 0.0 | 0.0 |
| 186.2 | A | 0.0 | 0.0 | 0.0 | 0.0 | 0.0 | 0.0 |
| 190.4 | A | 0.3 | 0.0 | 0.3 | 0.0 | 0.0 | 0.0 |
| 192.7 | A | 0.1 | 0.2 | 0.8 | 0.1 | 0.0 | 0.0 |
| 194.9 | A | 0.1 | 0.0 | 0.0 | 0.2 | 0.1 | 0.0 |
| 196.7 | A | 0.0 | 0.0 | 0.0 | 0.0 | 0.0 | 0.0 |
| 200.4 | A | 0.1 | 0.0 | 0.2 | 0.0 | 0.0 | 0.0 |
| 209.0 | A | 0.0 | 0.0 | 0.0 | 0.2 | 0.1 | 0.0 |
| 211.5 | A | 0.0 | 0.0 | 0.1 | 0.1 | 0.5 | 0.0 |
| 213.9 | A | 0.0 | 0.0 | 0.1 | 0.3 | 0.0 | 0.0 |
| 217.4 | A | 0.1 | 0.0 | 0.0 | 0.0 | 0.2 | 0.0 |
| 280.9 | A | 3.2 | 6.3 | 6.5 | 0.0 | 0.0 | 0.1 |
| 283.0 | A | 0.1 | 0.0 | 0.0 | 0.0 | 0.0 | 0.0 |
| 284.0 | A | 0.2 | 2.4 | 1.1 | 0.0 | 0.0 | 0.2 |
| 286.3 | A | 8.5 | 6.1 | 12.3 | 0.1 | 0.1 | 0.0 |

The polar modes' values are for transverse waves, and a geometry that makes a longitudinal or an oblique wave would shift them.

The Raman tensors are static ones, which hold for a laser well below the crystal's electronic transitions. On its k-mesh, r²SCAN+rVV10 gives a gap of 1.69 eV and a smallest direct gap of 1.92 eV. The r²SCAN run for the field gives a gap of 1.72 eV on its own mesh. The laser's 2.33 eV is above every gap calculated here, so the crystal is likely to absorb the light and scatter it resonantly.

These gaps are only a guide to where absorption starts, since semilocal functionals tend to make gaps too small, a k-mesh can miss the band edges, and excitons are left out. The modes' frequencies and symmetries don't depend on the laser, but the strengths are those of scattering far from resonance, and a spectrum measured with this laser may have different ones.

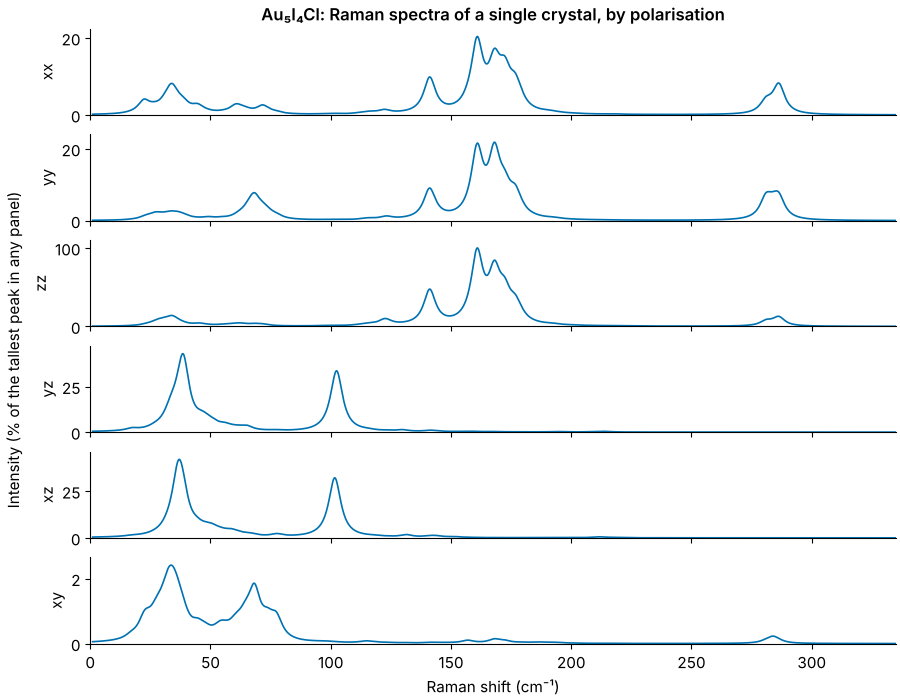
The Raman spectra of a single crystal of ordering F1-128 (P1) at 532 nm and 300 K, with resonance left out. Each panel's two letters are the Cartesian axes along which the incoming and the scattered light are polarised, and each has its own scale. Lines are drawn 6 cm⁻¹ wide.
